# The melt: density, structure, diffusion and viscosity: SrSn3PbTe9, polymorph F1

The nominal charges in SrSn3PbTe9 are Sr +2, Sn +4, Pb +4 and Te -2.

Classical molecular dynamics of the melt in a learned interatomic potential, with diffusion from mean squared displacements and viscosity from the Green–Kubo relation. A melt has no memory of a polymorph, so this holds for the composition. The box holds 252 atoms for 82 ps, so the melt cannot part into two liquids or lose a gas as a real one might, and diffusion in so small a box is somewhat too slow. The nuclei are classical, and the potential has no explicit electrons.

A box of 252 atoms was melted at 1513 K and drawn out into a cube. Copies were run at 1.05, 1.2 and 1.35 times 1000 K, from which a slab of polymorph F1 showed signs of melting beside its melt in the runs on the crystal. The melting point may lie well below that. Each settled for 12 ps and was measured for 20 ps at zero pressure, and then ran for 50 ps at its mean volume with a weak thermostat. The time step was 3 fs.

A run is left out if it swelled to over 2.5 times the volume of the crystal at rest, as when something boils off, or if its volume drifted steadily by over 6% from the first three tenths of the measured stretch to the last three. So is any run hotter than one that swelled.

| T (K) | Volume over the crystal's | Drift (%) | Kept |
| --- | --- | --- | --- |
| 1050 | 1.16 ± 0.01 | 0.9 | yes |
| 1200 | 1.18 ± 0.01 | 1.5 | yes |
| 1350 | 1.21 ± 0.01 | -1.0 | yes |

## Density and heat capacity

The enthalpy is measured from the crystal at rest, whose volume is 31.78 Å³ per atom. Errors are from five blocks, and are doubled, since a melt's blocks are correlated. The density is 1.66054 × 128.525/V, where 128.525 is the mean atomic mass.

| T set (K) | T found (K) | Enthalpy (meV/atom) | V (Å³/atom) | Density (g/cm³) |
| --- | --- | --- | --- | --- |
| 1050 | 1043 | 452.4 ± 12.0 | 36.95 ± 0.15 | 5.777 ± 0.024 |
| 1200 | 1204 | 508.8 ± 11.6 | 37.65 ± 0.29 | 5.669 ± 0.043 |
| 1350 | 1362 | 565.3 ± 11.1 | 38.48 ± 0.29 | 5.546 ± 0.041 |

A melt that is still settling, or boiling, shows a drift. These are successive tenths of each measured stretch, as the enthalpy and V.

| Tenth | 1050 K | 1200 K | 1350 K |
| --- | --- | --- | --- |
| 1 | 449.6, 36.99 | 485.6, 37.33 | 555.0, 38.22 |
| 2 | 439.3, 36.43 | 493.7, 37.35 | 565.1, 38.64 |
| 3 | 440.7, 36.84 | 516.7, 37.46 | 583.8, 39.17 |
| 4 | 437.5, 37.02 | 530.1, 38.09 | 580.0, 38.25 |
| 5 | 440.6, 36.94 | 526.0, 37.96 | 572.2, 39.06 |
| 6 | 449.8, 37.08 | 509.3, 37.40 | 575.4, 38.59 |
| 7 | 458.5, 36.89 | 502.3, 37.05 | 544.3, 38.03 |
| 8 | 466.3, 36.91 | 508.1, 37.65 | 556.3, 37.97 |
| 9 | 476.2, 37.26 | 504.3, 38.00 | 560.0, 38.44 |
| 10 | 465.1, 37.10 | 511.8, 38.20 | 561.2, 38.43 |

A straight line's slope is Σ (T − T̄) y / Σ (T − T̄)², with the temperatures found, and its error is from the points' errors or their scatter, whichever is larger. With y = ln V the expansion is 6.49/50882 = 128 ± 27 × 10⁻⁶/K, and with y the enthalpy the heat capacity is 18018/50882 = 0.3541 meV/K per atom, or 4.11 ± 0.60 k.

## Structure

g(r) is the density of one element's atoms at a distance r from another's, over their mean density. It was gathered in steps of 0.05 Å, and is printed in steps of 0.1 Å from the first that isn't empty.

At 1050 K:

| r (Å) | Sr–Sr | Sr–Sn | Sr–Te | Sr–Pb | Sn–Sn | Sn–Te | Sn–Pb | Te–Te | Te–Pb | Pb–Pb |
| --- | --- | --- | --- | --- | --- | --- | --- | --- | --- | --- |
| 2.45 | 0 | 0 | 0 | 0 | 0 | 0 | 0 | 0.01 | 0 | 0 |
| 2.55 | 0 | 0 | 0 | 0 | 0.01 | 0.11 | 0 | 0.10 | 0.01 | 0 |
| 2.65 | 0 | 0 | 0 | 0 | 0.02 | 0.60 | 0 | 0.49 | 0.06 | 0 |
| 2.75 | 0 | 0 | 0 | 0 | 0.05 | 1.76 | 0 | 0.96 | 0.39 | 0 |
| 2.85 | 0 | 0 | 0.09 | 0 | 0.16 | 2.94 | 0.04 | 1.11 | 1.36 | 0 |
| 2.95 | 0 | 0.01 | 0.50 | 0 | 0.37 | 3.50 | 0.10 | 0.93 | 2.48 | 0.12 |
| 3.05 | 0 | 0.01 | 1.36 | 0 | 0.42 | 3.18 | 0.29 | 0.81 | 3.20 | 0.19 |
| 3.15 | 0 | 0.04 | 2.74 | 0.02 | 0.70 | 2.61 | 0.45 | 0.68 | 3.19 | 0.18 |
| 3.25 | 0 | 0.12 | 3.86 | 0.05 | 0.73 | 2.17 | 0.62 | 0.66 | 2.72 | 0.71 |
| 3.35 | 0 | 0.24 | 3.96 | 0.10 | 0.69 | 1.75 | 0.60 | 0.67 | 2.46 | 0.93 |
| 3.45 | 0 | 0.37 | 3.61 | 0.12 | 0.91 | 1.47 | 0.78 | 0.79 | 1.96 | 0.88 |
| 3.55 | 0 | 0.40 | 2.96 | 0.30 | 0.87 | 1.21 | 0.78 | 0.86 | 1.59 | 0.71 |
| 3.65 | 0.05 | 0.59 | 2.43 | 0.36 | 0.94 | 1.07 | 0.95 | 0.99 | 1.41 | 1.26 |
| 3.75 | 0 | 0.69 | 1.79 | 0.53 | 1.04 | 0.93 | 1.00 | 1.10 | 1.22 | 1.33 |
| 3.85 | 0.05 | 0.94 | 1.44 | 0.64 | 1.33 | 0.88 | 1.06 | 1.20 | 0.99 | 1.26 |
| 3.95 | 0.07 | 1.05 | 1.14 | 0.67 | 1.25 | 0.85 | 1.15 | 1.31 | 0.98 | 1.60 |
| 4.05 | 0.35 | 1.18 | 1.00 | 0.77 | 1.34 | 0.81 | 1.24 | 1.43 | 0.95 | 1.40 |
| 4.15 | 0.27 | 1.16 | 0.81 | 0.81 | 1.32 | 0.81 | 1.33 | 1.48 | 0.89 | 1.55 |
| 4.25 | 0.42 | 1.52 | 0.79 | 1.09 | 1.29 | 0.81 | 1.24 | 1.50 | 0.78 | 1.52 |
| 4.35 | 0.38 | 1.51 | 0.74 | 1.18 | 1.32 | 0.76 | 1.27 | 1.42 | 0.75 | 1.60 |
| 4.45 | 0.58 | 1.52 | 0.66 | 1.07 | 1.26 | 0.76 | 1.32 | 1.39 | 0.76 | 1.45 |
| 4.55 | 0.58 | 1.56 | 0.68 | 1.21 | 1.22 | 0.78 | 1.24 | 1.31 | 0.75 | 1.27 |
| 4.65 | 0.75 | 1.59 | 0.58 | 1.45 | 1.27 | 0.76 | 1.26 | 1.22 | 0.72 | 1.40 |
| 4.75 | 0.80 | 1.50 | 0.60 | 1.36 | 1.12 | 0.77 | 1.27 | 1.11 | 0.81 | 1.40 |
| 4.85 | 0.76 | 1.50 | 0.63 | 1.35 | 1.10 | 0.75 | 1.17 | 1.01 | 0.75 | 1.22 |
| 4.95 | 1.04 | 1.38 | 0.67 | 1.34 | 1.09 | 0.74 | 1.12 | 0.96 | 0.79 | 1.22 |
| 5.05 | 1.06 | 1.50 | 0.72 | 1.39 | 1.00 | 0.76 | 1.08 | 0.90 | 0.73 | 0.95 |
| 5.15 | 1.21 | 1.31 | 0.69 | 1.30 | 0.99 | 0.73 | 1.00 | 0.83 | 0.72 | 1.02 |
| 5.25 | 1.09 | 1.23 | 0.70 | 1.32 | 0.99 | 0.72 | 1.11 | 0.81 | 0.74 | 0.99 |
| 5.35 | 1.07 | 1.38 | 0.68 | 1.44 | 1.00 | 0.74 | 1.04 | 0.79 | 0.77 | 0.99 |
| 5.45 | 1.15 | 1.26 | 0.69 | 1.38 | 1.02 | 0.78 | 0.92 | 0.76 | 0.75 | 0.86 |
| 5.55 | 1.11 | 1.15 | 0.73 | 1.36 | 0.91 | 0.81 | 0.99 | 0.79 | 0.74 | 0.95 |
| 5.65 | 1.25 | 1.15 | 0.74 | 1.33 | 0.97 | 0.83 | 0.96 | 0.80 | 0.80 | 1.11 |
| 5.75 | 1.07 | 1.07 | 0.74 | 1.19 | 0.97 | 0.88 | 0.94 | 0.88 | 0.81 | 0.88 |
| 5.85 | 0.83 | 1.17 | 0.73 | 1.23 | 0.97 | 0.96 | 0.98 | 0.94 | 0.87 | 0.82 |
| 5.95 | 1.32 | 1.25 | 0.79 | 1.33 | 1.05 | 1.00 | 0.95 | 1.04 | 0.90 | 0.89 |

At 1200 K:

| r (Å) | Sr–Sr | Sr–Sn | Sr–Te | Sr–Pb | Sn–Sn | Sn–Te | Sn–Pb | Te–Te | Te–Pb | Pb–Pb |
| --- | --- | --- | --- | --- | --- | --- | --- | --- | --- | --- |
| 2.45 | 0 | 0 | 0 | 0 | 0 | 0.01 | 0 | 0.01 | 0 | 0 |
| 2.55 | 0 | 0 | 0 | 0 | 0 | 0.12 | 0 | 0.12 | 0 | 0 |
| 2.65 | 0 | 0 | 0 | 0 | 0.02 | 0.73 | 0.02 | 0.46 | 0.11 | 0 |
| 2.75 | 0 | 0 | 0.02 | 0 | 0.13 | 1.88 | 0.03 | 0.94 | 0.53 | 0 |
| 2.85 | 0 | 0 | 0.14 | 0 | 0.28 | 2.92 | 0.09 | 1.07 | 1.47 | 0 |
| 2.95 | 0 | 0.03 | 0.63 | 0 | 0.53 | 3.36 | 0.17 | 1.01 | 2.39 | 0.13 |
| 3.05 | 0 | 0.04 | 1.71 | 0 | 0.62 | 3.04 | 0.31 | 0.85 | 3.18 | 0.16 |
| 3.15 | 0 | 0.12 | 2.75 | 0.04 | 0.80 | 2.56 | 0.45 | 0.75 | 2.89 | 0.29 |
| 3.25 | 0 | 0.14 | 3.61 | 0.05 | 0.77 | 2.04 | 0.46 | 0.71 | 2.73 | 0.35 |
| 3.35 | 0 | 0.22 | 3.83 | 0.03 | 0.93 | 1.66 | 0.63 | 0.74 | 2.32 | 0.75 |
| 3.45 | 0 | 0.37 | 3.40 | 0.26 | 0.98 | 1.44 | 0.72 | 0.82 | 1.97 | 1.20 |
| 3.55 | 0 | 0.61 | 2.85 | 0.20 | 0.95 | 1.20 | 0.80 | 0.87 | 1.67 | 0.87 |
| 3.65 | 0.03 | 0.73 | 2.23 | 0.39 | 0.99 | 1.05 | 0.93 | 0.97 | 1.47 | 1.04 |
| 3.75 | 0 | 0.76 | 1.73 | 0.52 | 1.12 | 0.97 | 0.98 | 1.08 | 1.24 | 1.20 |
| 3.85 | 0.10 | 0.68 | 1.38 | 0.66 | 1.16 | 0.89 | 1.03 | 1.22 | 1.04 | 1.39 |
| 3.95 | 0.09 | 0.95 | 1.16 | 0.65 | 1.18 | 0.87 | 1.20 | 1.30 | 0.96 | 1.62 |
| 4.05 | 0.34 | 1.02 | 1.05 | 0.79 | 1.18 | 0.83 | 1.26 | 1.34 | 0.88 | 1.47 |
| 4.15 | 0.49 | 1.20 | 0.86 | 0.93 | 1.20 | 0.81 | 1.41 | 1.40 | 0.87 | 1.28 |
| 4.25 | 0.30 | 1.32 | 0.81 | 0.98 | 1.28 | 0.78 | 1.35 | 1.38 | 0.78 | 1.14 |
| 4.35 | 0.41 | 1.34 | 0.74 | 1.01 | 1.25 | 0.80 | 1.20 | 1.38 | 0.85 | 1.20 |
| 4.45 | 0.67 | 1.48 | 0.78 | 0.89 | 1.27 | 0.76 | 1.38 | 1.32 | 0.80 | 1.50 |
| 4.55 | 0.71 | 1.48 | 0.69 | 1.04 | 1.23 | 0.76 | 1.23 | 1.27 | 0.74 | 1.13 |
| 4.65 | 0.68 | 1.42 | 0.67 | 1.14 | 1.13 | 0.75 | 1.21 | 1.18 | 0.77 | 1.12 |
| 4.75 | 0.98 | 1.43 | 0.69 | 1.19 | 1.22 | 0.76 | 1.37 | 1.10 | 0.76 | 1.24 |
| 4.85 | 1.04 | 1.48 | 0.68 | 1.28 | 1.02 | 0.75 | 1.22 | 1.06 | 0.77 | 1.14 |
| 4.95 | 1.38 | 1.32 | 0.70 | 1.02 | 1.06 | 0.75 | 1.13 | 0.98 | 0.80 | 1.09 |
| 5.05 | 1.01 | 1.34 | 0.74 | 1.24 | 1.00 | 0.75 | 1.14 | 0.91 | 0.71 | 1.17 |
| 5.15 | 1.26 | 1.30 | 0.71 | 1.07 | 1.08 | 0.74 | 1.24 | 0.85 | 0.77 | 0.98 |
| 5.25 | 1.17 | 1.35 | 0.74 | 1.07 | 1.03 | 0.75 | 1.12 | 0.85 | 0.79 | 1.24 |
| 5.35 | 0.98 | 1.23 | 0.75 | 1.15 | 0.94 | 0.81 | 1.06 | 0.80 | 0.80 | 0.91 |
| 5.45 | 1.42 | 1.24 | 0.76 | 1.12 | 1.00 | 0.80 | 1.11 | 0.81 | 0.79 | 0.94 |
| 5.55 | 1.44 | 1.24 | 0.73 | 1.14 | 0.98 | 0.84 | 1.09 | 0.84 | 0.81 | 0.89 |
| 5.65 | 1.17 | 1.16 | 0.76 | 1.05 | 0.97 | 0.86 | 1.08 | 0.85 | 0.84 | 1.09 |
| 5.75 | 1.61 | 1.16 | 0.79 | 1.15 | 0.92 | 0.90 | 1.00 | 0.89 | 0.84 | 1.17 |
| 5.85 | 1.61 | 1.12 | 0.78 | 1.05 | 0.99 | 0.95 | 1.03 | 0.95 | 0.88 | 1.27 |
| 5.95 | 1.53 | 1.11 | 0.80 | 1.13 | 1.03 | 1.01 | 1.10 | 1.05 | 0.92 | 1.23 |

At 1350 K:

| r (Å) | Sr–Sr | Sr–Sn | Sr–Te | Sr–Pb | Sn–Sn | Sn–Te | Sn–Pb | Te–Te | Te–Pb | Pb–Pb |
| --- | --- | --- | --- | --- | --- | --- | --- | --- | --- | --- |
| 2.45 | 0 | 0 | 0 | 0 | 0 | 0.01 | 0 | 0.01 | 0 | 0 |
| 2.55 | 0 | 0 | 0 | 0 | 0.01 | 0.15 | 0 | 0.15 | 0.01 | 0 |
| 2.65 | 0 | 0 | 0 | 0 | 0.02 | 0.82 | 0 | 0.56 | 0.12 | 0 |
| 2.75 | 0 | 0 | 0.02 | 0 | 0.10 | 1.89 | 0.07 | 0.97 | 0.61 | 0 |
| 2.85 | 0 | 0.01 | 0.22 | 0 | 0.28 | 2.89 | 0.16 | 1.07 | 1.62 | 0.05 |
| 2.95 | 0 | 0.01 | 0.80 | 0 | 0.62 | 3.24 | 0.32 | 0.97 | 2.40 | 0.08 |
| 3.05 | 0 | 0.08 | 1.74 | 0.02 | 0.64 | 2.97 | 0.47 | 0.85 | 2.86 | 0.28 |
| 3.15 | 0 | 0.09 | 2.86 | 0.04 | 0.72 | 2.54 | 0.68 | 0.76 | 2.84 | 0.41 |
| 3.25 | 0 | 0.25 | 3.56 | 0.14 | 0.85 | 2.11 | 0.97 | 0.73 | 2.60 | 0.57 |
| 3.35 | 0 | 0.31 | 3.61 | 0.07 | 0.92 | 1.63 | 0.94 | 0.78 | 2.22 | 0.53 |
| 3.45 | 0.03 | 0.38 | 3.19 | 0.19 | 0.86 | 1.34 | 0.99 | 0.83 | 1.90 | 0.70 |
| 3.55 | 0.03 | 0.51 | 2.65 | 0.43 | 0.93 | 1.18 | 1.00 | 0.88 | 1.62 | 0.80 |
| 3.65 | 0.06 | 0.65 | 2.24 | 0.55 | 0.97 | 1.08 | 1.03 | 0.98 | 1.35 | 0.98 |
| 3.75 | 0.08 | 0.76 | 1.81 | 0.55 | 1.02 | 1.01 | 1.26 | 1.06 | 1.17 | 1.07 |
| 3.85 | 0.18 | 0.92 | 1.41 | 0.67 | 1.03 | 0.89 | 1.14 | 1.18 | 1.08 | 1.08 |
| 3.95 | 0.26 | 0.95 | 1.23 | 0.71 | 1.06 | 0.87 | 1.19 | 1.25 | 0.96 | 1.20 |
| 4.05 | 0.43 | 1.00 | 1.02 | 0.82 | 1.21 | 0.87 | 1.31 | 1.32 | 0.93 | 0.96 |
| 4.15 | 0.41 | 1.38 | 0.90 | 0.84 | 1.24 | 0.82 | 1.30 | 1.32 | 0.90 | 0.87 |
| 4.25 | 0.52 | 1.31 | 0.80 | 1.20 | 1.21 | 0.82 | 1.14 | 1.35 | 0.83 | 1.25 |
| 4.35 | 1.01 | 1.28 | 0.74 | 1.28 | 1.19 | 0.82 | 1.25 | 1.32 | 0.82 | 1.09 |
| 4.45 | 0.89 | 1.21 | 0.75 | 1.02 | 1.09 | 0.78 | 1.25 | 1.28 | 0.82 | 1.02 |
| 4.55 | 0.91 | 1.39 | 0.67 | 1.07 | 1.15 | 0.79 | 1.24 | 1.22 | 0.80 | 1.16 |
| 4.65 | 1.21 | 1.33 | 0.69 | 1.09 | 1.13 | 0.79 | 1.18 | 1.16 | 0.78 | 1.09 |
| 4.75 | 1.13 | 1.31 | 0.66 | 1.40 | 1.06 | 0.76 | 1.25 | 1.12 | 0.79 | 1.03 |
| 4.85 | 1.26 | 1.27 | 0.66 | 1.26 | 1.08 | 0.77 | 1.24 | 1.07 | 0.78 | 1.07 |
| 4.95 | 1.00 | 1.26 | 0.67 | 1.19 | 1.01 | 0.76 | 1.17 | 1.00 | 0.77 | 0.94 |
| 5.05 | 1.06 | 1.30 | 0.71 | 1.12 | 0.99 | 0.80 | 1.14 | 0.92 | 0.81 | 1.10 |
| 5.15 | 1.37 | 1.32 | 0.72 | 1.19 | 1.00 | 0.77 | 1.04 | 0.90 | 0.78 | 1.05 |
| 5.25 | 1.24 | 1.22 | 0.75 | 1.12 | 0.96 | 0.81 | 1.07 | 0.87 | 0.77 | 1.01 |
| 5.35 | 1.43 | 1.20 | 0.72 | 1.13 | 0.95 | 0.80 | 1.13 | 0.84 | 0.76 | 1.39 |
| 5.45 | 1.18 | 1.16 | 0.75 | 1.03 | 0.99 | 0.82 | 1.11 | 0.84 | 0.80 | 1.04 |
| 5.55 | 1.33 | 1.12 | 0.72 | 0.96 | 0.98 | 0.85 | 1.10 | 0.88 | 0.82 | 1.02 |
| 5.65 | 1.33 | 1.15 | 0.82 | 1.27 | 0.94 | 0.90 | 1.09 | 0.88 | 0.86 | 0.85 |
| 5.75 | 1.45 | 1.26 | 0.79 | 1.14 | 0.98 | 0.90 | 1.10 | 0.94 | 0.83 | 0.87 |
| 5.85 | 1.59 | 1.14 | 0.79 | 1.19 | 0.97 | 0.96 | 1.15 | 0.97 | 0.91 | 0.91 |
| 5.95 | 1.45 | 1.17 | 0.80 | 1.29 | 1.02 | 1.00 | 1.07 | 1.01 | 0.97 | 1.01 |

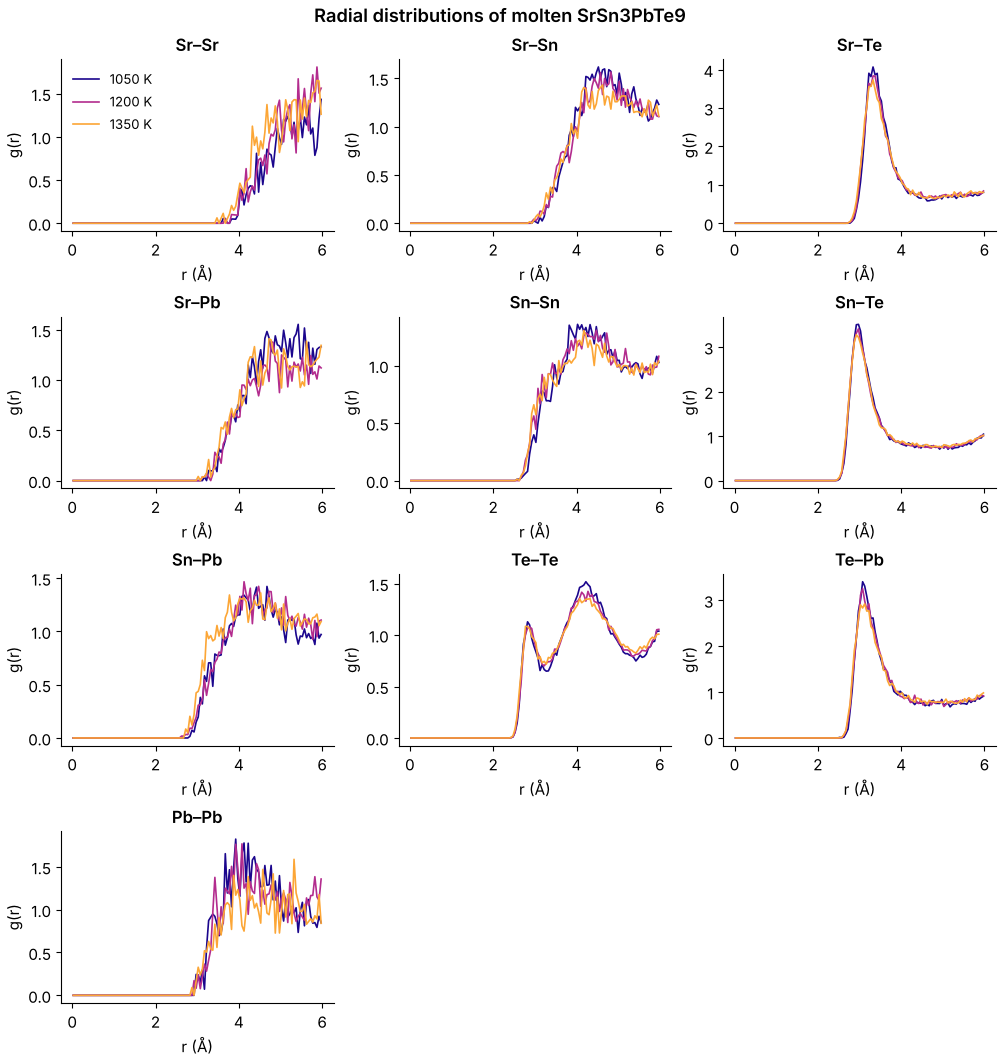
The radial distribution of each pair of elements in molten SrSn3PbTe9, at 1050, 1200 and 1350 K.

The number of neighbours is the integral of 4πr²ρ g(r) out to the minimum after the first peak, on the finer steps. A peak under 0.8 doesn't count, and a pair is left out unless g(r), smoothed, then falls to under 1 and under 0.6 of the peak within the range gathered.

| T (K) | Pair | Peak (Å) | Height | Minimum (Å) | Of the second round the first | Of the first round the second |
| --- | --- | --- | --- | --- | --- | --- |
| 1050 | Sr–Te | 3.33 | 4.1 | 4.75 | 9.01 | 1.00 |
| 1200 | Sr–Te | 3.33 | 3.8 | 4.65 | 8.53 | 0.95 |
| 1350 | Sr–Te | 3.33 | 3.7 | 4.85 | 8.92 | 0.99 |
| 1050 | Sn–Te | 2.98 | 3.5 | 5.25 | 10.11 | 3.37 |
| 1200 | Sn–Te | 2.98 | 3.4 | 5.15 | 9.43 | 3.14 |
| 1350 | Sn–Te | 2.93 | 3.3 | 4.90 | 8.30 | 2.77 |
| 1050 | Te–Pb | 3.08 | 3.4 | 5.20 | 1.12 | 10.10 |
| 1200 | Te–Pb | 3.08 | 3.3 | 5.05 | 1.03 | 9.30 |
| 1350 | Te–Pb | 3.12 | 2.9 | 5.35 | 1.15 | 10.38 |

The same integral, out to about a covalent bond's length, shows bonds between elements that were given negative nominal charges, which those charges don't allow for. The crystal's are counted for as many atoms. All runs began from one melt, so any beyond the crystal's may have formed while that was made.

| T (K) | Pair | Within (Å) | Bonds in the box |
| --- | --- | --- | --- |
| crystal at rest | Te–Te | 3.15 | 66.0 |
| 1050 | Te–Te | 3.15 | 69.6 |
| 1200 | Te–Te | 3.15 | 70.1 |
| 1350 | Te–Te | 3.15 | 70.1 |

## Diffusion

The mean squared displacement of Sr, in Å²:

| Time (ps) | 1050 K | 1200 K | 1350 K |
| --- | --- | --- | --- |
| 0.1 | 0.23 | 0.27 | 0.30 |
| 0.2 | 0.54 | 0.64 | 0.73 |
| 0.3 | 0.77 | 0.95 | 1.09 |
| 0.4 | 1.03 | 1.28 | 1.47 |
| 0.7 | 1.62 | 2.13 | 2.49 |
| 1.2 | 2.43 | 3.36 | 3.98 |
| 1.9 | 3.44 | 4.92 | 6.01 |
| 3.1 | 5.05 | 7.45 | 9.47 |
| 5.0 | 7.56 | 11.63 | 14.34 |
| 7.5 | 10.84 | 17.42 | 21.36 |
| 10.0 | 13.67 | 22.90 | 27.53 |
| 12.5 | 16.75 | 28.40 | 33.70 |
| 15.0 | 20.46 | 34.68 | 41.88 |
| 17.5 | 24.31 | 40.33 | 48.77 |
| 20.0 | 28.11 | 45.28 | 56.45 |

The mean squared displacement of Sn, in Å²:

| Time (ps) | 1050 K | 1200 K | 1350 K |
| --- | --- | --- | --- |
| 0.1 | 0.18 | 0.20 | 0.23 |
| 0.2 | 0.47 | 0.54 | 0.62 |
| 0.3 | 0.75 | 0.88 | 1.02 |
| 0.4 | 1.03 | 1.24 | 1.44 |
| 0.7 | 1.74 | 2.17 | 2.64 |
| 1.2 | 2.77 | 3.54 | 4.49 |
| 1.9 | 4.10 | 5.40 | 7.04 |
| 3.1 | 6.29 | 8.52 | 11.28 |
| 5.0 | 9.77 | 13.45 | 17.85 |
| 7.5 | 14.45 | 19.61 | 26.96 |
| 10.0 | 18.85 | 25.29 | 36.12 |
| 12.5 | 23.33 | 30.84 | 44.74 |
| 15.0 | 27.50 | 36.90 | 54.26 |
| 17.5 | 32.20 | 42.94 | 63.35 |
| 20.0 | 36.54 | 48.24 | 72.56 |

The mean squared displacement of Te, in Å²:

| Time (ps) | 1050 K | 1200 K | 1350 K |
| --- | --- | --- | --- |
| 0.1 | 0.17 | 0.19 | 0.22 |
| 0.2 | 0.46 | 0.54 | 0.63 |
| 0.3 | 0.73 | 0.89 | 1.05 |
| 0.4 | 0.99 | 1.23 | 1.48 |
| 0.7 | 1.66 | 2.16 | 2.73 |
| 1.2 | 2.65 | 3.57 | 4.73 |
| 1.9 | 3.97 | 5.48 | 7.50 |
| 3.1 | 6.19 | 8.69 | 12.20 |
| 5.0 | 9.66 | 13.76 | 19.57 |
| 7.5 | 14.24 | 20.38 | 29.76 |
| 10.0 | 18.51 | 26.67 | 39.46 |
| 12.5 | 22.71 | 32.83 | 49.13 |
| 15.0 | 26.93 | 39.23 | 60.01 |
| 17.5 | 31.12 | 45.79 | 70.27 |
| 20.0 | 34.92 | 52.05 | 80.89 |

The mean squared displacement of Pb, in Å²:

| Time (ps) | 1050 K | 1200 K | 1350 K |
| --- | --- | --- | --- |
| 0.1 | 0.11 | 0.12 | 0.14 |
| 0.2 | 0.35 | 0.41 | 0.48 |
| 0.3 | 0.63 | 0.73 | 0.87 |
| 0.4 | 0.91 | 1.08 | 1.29 |
| 0.7 | 1.67 | 2.06 | 2.55 |
| 1.2 | 2.64 | 3.48 | 4.47 |
| 1.9 | 3.85 | 5.30 | 7.13 |
| 3.1 | 5.84 | 8.18 | 11.75 |
| 5.0 | 9.01 | 12.22 | 19.08 |
| 7.5 | 12.88 | 18.31 | 28.72 |
| 10.0 | 16.27 | 24.64 | 37.50 |
| 12.5 | 20.11 | 31.01 | 44.94 |
| 15.0 | 24.28 | 37.29 | 53.24 |
| 17.5 | 28.72 | 43.85 | 62.49 |
| 20.0 | 31.92 | 48.59 | 71.33 |

D is a sixth of the slope between a tenth and four tenths of the run, with an error from resampling the atoms. The table has it in 10⁻⁵ cm²/s, which is a tenth of an Å²/ps.

| Element | 1050 K | 1200 K | 1350 K |
| --- | --- | --- | --- |
| Sr | 2.26 ± 0.33 | 3.76 ± 0.51 | 4.64 ± 0.41 |
| Sn | 2.95 ± 0.26 | 3.86 ± 0.35 | 6.06 ± 0.48 |
| Te | 2.80 ± 0.15 | 4.23 ± 0.19 | 6.78 ± 0.39 |
| Pb | 2.57 ± 0.36 | 4.10 ± 0.67 | 5.70 ± 0.62 |

## Viscosity

The viscosity is V/kT times the integral of a shear stress's correlation with itself. Five independent shear stresses were followed, each in two halves of the run, and the error is the standard error of those ten. The table has the integral in mPa s against its upper limit.

| Limit (ps) | 1050 K | 1200 K | 1350 K |
| --- | --- | --- | --- |
| 0.2 | 1.31 ± 0.08 | 1.04 ± 0.07 | 0.93 ± 0.07 |
| 0.4 | 1.68 ± 0.13 | 1.24 ± 0.09 | 1.07 ± 0.11 |
| 0.6 | 1.91 ± 0.18 | 1.36 ± 0.12 | 1.04 ± 0.15 |
| 0.8 | 2.05 ± 0.23 | 1.49 ± 0.14 | 0.95 ± 0.17 |
| 1.0 | 2.06 ± 0.26 | 1.63 ± 0.18 | 0.93 ± 0.14 |
| 1.2 | 2.10 ± 0.29 | 1.71 ± 0.20 | 0.87 ± 0.13 |
| 1.4 | 2.18 ± 0.31 | 1.80 ± 0.24 | 0.79 ± 0.13 |
| 1.6 | 2.27 ± 0.35 | 1.93 ± 0.28 | 0.75 ± 0.14 |
| 1.8 | 2.24 ± 0.40 | 2.07 ± 0.29 | 0.78 ± 0.17 |
| 2.0 | 2.23 ± 0.44 | 2.19 ± 0.30 | 0.79 ± 0.18 |
| 2.2 | 2.22 ± 0.48 | 2.31 ± 0.34 | 0.81 ± 0.20 |
| 2.4 | 2.14 ± 0.49 | 2.24 ± 0.37 | 0.84 ± 0.23 |
| 2.6 | 2.07 ± 0.50 | 2.23 ± 0.39 | 0.87 ± 0.24 |
| 2.8 | 2.00 ± 0.48 | 2.38 ± 0.41 | 0.84 ± 0.25 |
| 3.0 | 1.93 ± 0.50 | 2.50 ± 0.41 | 0.87 ± 0.22 |
| 3.2 | 1.87 ± 0.56 | 2.55 ± 0.42 | 0.90 ± 0.21 |
| 3.4 | 1.91 ± 0.58 | 2.62 ± 0.43 | 0.91 ± 0.21 |
| 3.6 | 1.95 ± 0.61 | 2.74 ± 0.42 | 0.88 ± 0.21 |
| 3.8 | 2.00 ± 0.63 | 2.78 ± 0.41 | 0.92 ± 0.24 |
| 4.0 | 2.01 ± 0.63 | 2.79 ± 0.44 | 1.03 ± 0.28 |

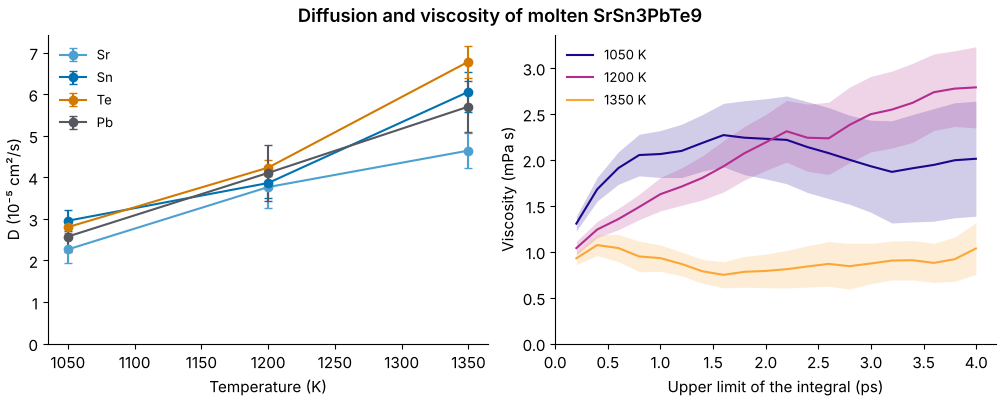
Each element's diffusion coefficient in molten SrSn3PbTe9 against temperature (left), and the Green–Kubo integral of its shear stress with its standard error (right). Its noise grows with the limit, so a viscosity is read from the first stretch that rises by under 15%, if there is one, and leaves out any later drift.

Noise grows with the limit, so the value taken is the mean over the first stretch, from 0.6, 1, 1.4 or 2 ps to twice that, in which the integral rises by under 15%. Half that stretch's change is added to its error in quadrature. Failing such a stretch the last is used, and gives only a lower limit if the rise is larger than the error. At 1050 K it is 2.03 ± 0.26 mPa s, from 0.6 to 1.2 ps. At 1200 K it is over 2.48 ± 0.50 mPa s, from 2 to 4 ps. At 1350 K it is 0.95 ± 0.17 mPa s, from 0.6 to 1.2 ps.
